# Absorption with the atoms in motion: Cs3MgZnNiF9, polymorph F1

The nominal charges in Cs3MgZnNiF9 are Cs +1, Mg +2, Zn +2, Ni +2 and F -1.

## Absorption with the atoms in motion, of Cs3MgZnNiF9 in polymorph F1

Structure: F1-8 (C2/m), 30 atoms, which stands for 67% of the polymorph's weight at 300 K; these results are for that ordering alone
Spins: collinear, with opposed sublattices (Ni↑, Ni↓), held fully ordered at every temperature; U − J: Ni 2.6 eV, from the calculation of the Hubbard U

Displacing a supercell's atoms lets light drive transitions that the static crystal forbids, by momentum or by symmetry, and it shifts and smears the allowed ones. So the independent-particle spectrum of the main supercell of 90 atoms, from the calculation of the gap against temperature, is compared at rest and as displaced for 300 K. Each is VASP's, in r²SCAN+rVV10+U at the held density, on a 3×2×3 mesh of 9 distinct wave vectors, with Gaussians of 0.1 eV. It is used up to 9.61 eV, within which the empty bands cover every transition. The density comes from one wave vector and the mesh need not have the crystal's symmetry, so directions that should be alike can differ a little.

### At rest

The least gap on the mesh is 5.6115 eV. VASP printed these diagonal components:

```
  frequency dependent IMAGINARY DIELECTRIC FUNCTION (independent particle, no local field effects) density-density
     E(ev)      X         Y         Z
    3.500000    0.000000    0.000000    0.000000
    3.600000    0.000000    0.000000    0.000000
    3.700000    0.000000    0.000000    0.000000
    3.800000    0.000000    0.000000    0.000000
    3.900000    0.000000    0.000000    0.000000
    4.000000    0.000000    0.000000    0.000000
    4.100000    0.000000    0.000000    0.000000
    4.200000    0.000000    0.000000    0.000000
    4.300000    0.000000    0.000000    0.000000
    4.400000    0.000000    0.000000    0.000000
    4.500000    0.000000    0.000000    0.000000
    4.600000    0.000000    0.000000    0.000000
    4.700000    0.000000    0.000000    0.000000
    4.800000    0.000000    0.000000    0.000000
    4.900000    0.000000    0.000000    0.000000
    5.000000    0.000000    0.000000    0.000000
    5.100000    0.000000    0.000000    0.000000
    5.200000    0.000000    0.000000    0.000000
    5.300000    0.000000    0.000000    0.000000
    5.400000    0.000002    0.000002    0.000002
    5.500000    0.000093    0.000087    0.000070
    5.600000    0.000826    0.000699    0.000611
    5.700000    0.006787    0.003599    0.003992
    5.800000    0.034473    0.016509    0.020268
    5.900000    0.031321    0.015403    0.021400
    6.000000    0.014012    0.005226    0.008075
    6.100000    0.019277    0.006529    0.008092
    6.200000    0.012759    0.005371    0.008545
    6.300000    0.016472    0.005773    0.013299
    6.400000    0.031832    0.007319    0.021776
    6.500000    0.044032    0.009298    0.031501
    6.600000    0.048971    0.016887    0.057404
    6.700000    0.055109    0.028731    0.068466
    6.800000    0.059717    0.023097    0.055790
    6.900000    0.105717    0.041827    0.068439
    7.000000    0.161266    0.085220    0.121575
    7.100000    0.374610    0.201713    0.311699
    7.200000    0.719931    0.347350    0.516691
    7.300000    0.812572    0.422377    0.605439
    7.400000    0.712762    0.524270    0.529187
    7.500000    0.564019    0.462911    0.421330
    7.600000    0.649875    0.511567    0.472923
    7.700000    0.662516    0.622635    0.513382
    7.800000    0.530140    0.551884    0.530045
    7.900000    0.557862    0.567251    0.649035
    8.000000    0.596612    0.819774    1.030692
    8.100000    0.805724    1.052011    1.316890
    8.200000    1.323886    1.036564    1.115991
    8.300000    2.021041    1.028469    1.092643
    8.400000    1.900364    0.814595    1.398784
    8.500000    1.156269    0.646918    1.530260
    8.600000    0.772641    0.686448    1.292018
    8.700000    0.728619    0.763581    0.926456
    8.800000    0.845279    0.857827    0.651355
    8.900000    0.880220    0.938903    0.563442
    9.000000    0.918700    0.927265    0.591128
    9.100000    0.992534    0.924899    0.629084
    9.200000    0.988806    1.095525    0.687303
    9.300000    0.957308    1.307488    0.854413
    9.400000    0.949067    1.533947    1.228860
    9.500000    0.959159    1.623006    1.378023
    9.600000    1.002396    1.598211    1.259664
```

### At 300 K, pattern 1, forward

The least gap on the mesh is 3.8634 eV. VASP printed these diagonal components:

```
  frequency dependent IMAGINARY DIELECTRIC FUNCTION (independent particle, no local field effects) density-density
     E(ev)      X         Y         Z
    3.500000    0.000000    0.000000    0.000000
    3.600000    0.000000    0.000000    0.000000
    3.700000    0.000000    0.000000    0.000000
    3.800000    0.000019    0.000019    0.000018
    3.900000    0.000161    0.000157    0.000151
    4.000000    0.000189    0.000186    0.000175
    4.100000    0.000232    0.000237    0.000182
    4.200000    0.000988    0.000926    0.000780
    4.300000    0.000755    0.000703    0.000795
    4.400000    0.000275    0.000271    0.000595
    4.500000    0.000409    0.000219    0.000326
    4.600000    0.001719    0.000607    0.000775
    4.700000    0.002563    0.000693    0.000992
    4.800000    0.002071    0.000898    0.000778
    4.900000    0.002786    0.001812    0.001322
    5.000000    0.004497    0.002736    0.002181
    5.100000    0.005613    0.003069    0.002805
    5.200000    0.005762    0.002295    0.002806
    5.300000    0.012523    0.002801    0.005265
    5.400000    0.014103    0.005852    0.006840
    5.500000    0.011851    0.008019    0.008054
    5.600000    0.014730    0.008602    0.010592
    5.700000    0.018555    0.008133    0.014991
    5.800000    0.017932    0.008226    0.014620
    5.900000    0.018479    0.008470    0.011131
    6.000000    0.019591    0.012802    0.012100
    6.100000    0.027295    0.019143    0.020424
    6.200000    0.040699    0.015065    0.029823
    6.300000    0.069361    0.019214    0.042473
    6.400000    0.105916    0.039650    0.059355
    6.500000    0.179605    0.074138    0.084030
    6.600000    0.278688    0.124307    0.126381
    6.700000    0.380893    0.175430    0.211067
    6.800000    0.403293    0.194449    0.291832
    6.900000    0.362101    0.208146    0.314605
    7.000000    0.367731    0.260722    0.309139
    7.100000    0.435340    0.329375    0.404147
    7.200000    0.558562    0.446292    0.486036
    7.300000    0.668475    0.548122    0.527867
    7.400000    0.692104    0.552896    0.558102
    7.500000    0.742665    0.567947    0.589573
    7.600000    0.785482    0.597538    0.650713
    7.700000    0.835160    0.693268    0.730260
    7.800000    0.919840    0.790337    0.819966
    7.900000    0.914532    0.673792    0.863933
    8.000000    0.863063    0.644395    0.928885
    8.100000    0.862344    0.745057    1.007360
    8.200000    0.905825    0.797911    1.014194
    8.300000    0.920053    0.764747    0.915050
    8.400000    0.992652    0.799424    0.932058
    8.500000    0.997692    0.841872    1.053791
    8.600000    0.967161    0.872536    0.990310
    8.700000    0.974402    0.915232    0.837111
    8.800000    1.005681    0.990720    0.779599
    8.900000    1.023331    1.064544    0.816002
    9.000000    1.020494    1.095000    0.878617
    9.100000    1.025638    1.118065    0.938726
    9.200000    1.045245    1.153451    1.027441
    9.300000    1.036436    1.234293    1.101260
    9.400000    1.071020    1.360308    1.174798
    9.500000    1.130565    1.471203    1.309447
    9.600000    1.191302    1.482830    1.399247
```

### At 300 K, pattern 1, reversed

The least gap on the mesh is 4.1227 eV. VASP printed these diagonal components:

```
  frequency dependent IMAGINARY DIELECTRIC FUNCTION (independent particle, no local field effects) density-density
     E(ev)      X         Y         Z
    3.500000    0.000000    0.000000    0.000000
    3.600000    0.000000    0.000000    0.000000
    3.700000    0.000000    0.000000    0.000000
    3.800000    0.000000    0.000000    0.000000
    3.900000    0.000000    0.000000    0.000000
    4.000000    0.000000    0.000000    0.000000
    4.100000    0.000005    0.000014    0.000003
    4.200000    0.000172    0.000175    0.000095
    4.300000    0.000891    0.000714    0.000532
    4.400000    0.000754    0.000599    0.000492
    4.500000    0.000964    0.000736    0.000601
    4.600000    0.001705    0.000792    0.000927
    4.700000    0.001052    0.000338    0.000555
    4.800000    0.001014    0.000382    0.000575
    4.900000    0.001478    0.000358    0.000673
    5.000000    0.003293    0.000922    0.001458
    5.100000    0.004210    0.001724    0.002074
    5.200000    0.004229    0.002320    0.002459
    5.300000    0.007616    0.003963    0.003514
    5.400000    0.013392    0.006531    0.005434
    5.500000    0.019074    0.006534    0.009127
    5.600000    0.023027    0.007002    0.013429
    5.700000    0.023878    0.009747    0.014424
    5.800000    0.027323    0.010946    0.014829
    5.900000    0.030729    0.010026    0.015695
    6.000000    0.023472    0.009969    0.014074
    6.100000    0.025755    0.014334    0.017225
    6.200000    0.039814    0.020799    0.022769
    6.300000    0.059582    0.025797    0.028638
    6.400000    0.077832    0.037376    0.037053
    6.500000    0.110405    0.058699    0.060111
    6.600000    0.143935    0.084129    0.095886
    6.700000    0.157878    0.093408    0.116015
    6.800000    0.218199    0.133764    0.153280
    6.900000    0.313040    0.204798    0.226747
    7.000000    0.335256    0.250210    0.300776
    7.100000    0.382923    0.319014    0.379215
    7.200000    0.441395    0.342392    0.419068
    7.300000    0.545347    0.367727    0.450680
    7.400000    0.656632    0.427936    0.504419
    7.500000    0.697969    0.476283    0.536094
    7.600000    0.685796    0.572634    0.594612
    7.700000    0.726945    0.648275    0.690912
    7.800000    0.814139    0.695853    0.770578
    7.900000    0.871556    0.713096    0.830047
    8.000000    0.897961    0.752674    0.897730
    8.100000    0.946111    0.749600    0.942459
    8.200000    0.987737    0.760543    1.040197
    8.300000    1.012639    0.785568    1.125787
    8.400000    0.960181    0.781484    1.120918
    8.500000    0.944711    0.799718    1.106530
    8.600000    0.988386    0.852660    1.014756
    8.700000    1.027444    0.944515    0.896480
    8.800000    1.046207    1.035151    0.847860
    8.900000    1.030430    1.074630    0.849666
    9.000000    1.075619    1.115109    0.871276
    9.100000    1.053584    1.190174    0.888923
    9.200000    0.951247    1.260444    0.906114
    9.300000    0.947448    1.315433    0.992827
    9.400000    0.975982    1.335672    1.098923
    9.500000    1.021918    1.406034    1.203802
    9.600000    1.099372    1.519716    1.359194
```

### At 300 K, pattern 2, forward

The least gap on the mesh is 4.2239 eV. VASP printed these diagonal components:

```
  frequency dependent IMAGINARY DIELECTRIC FUNCTION (independent particle, no local field effects) density-density
     E(ev)      X         Y         Z
    3.500000    0.000000    0.000000    0.000000
    3.600000    0.000000    0.000000    0.000000
    3.700000    0.000000    0.000000    0.000000
    3.800000    0.000000    0.000000    0.000000
    3.900000    0.000000    0.000000    0.000000
    4.000000    0.000000    0.000000    0.000000
    4.100000    0.000001    0.000001    0.000001
    4.200000    0.000005    0.000008    0.000009
    4.300000    0.000050    0.000070    0.000110
    4.400000    0.000228    0.000296    0.000477
    4.500000    0.000782    0.000526    0.000614
    4.600000    0.002848    0.001567    0.001559
    4.700000    0.002393    0.001204    0.001303
    4.800000    0.001899    0.000657    0.000935
    4.900000    0.001240    0.000708    0.000718
    5.000000    0.000979    0.000753    0.000676
    5.100000    0.001303    0.000854    0.000793
    5.200000    0.004063    0.002128    0.002429
    5.300000    0.008590    0.003429    0.004715
    5.400000    0.012249    0.005672    0.007186
    5.500000    0.015560    0.011577    0.011069
    5.600000    0.017698    0.012265    0.010695
    5.700000    0.017101    0.011275    0.010464
    5.800000    0.016249    0.010111    0.010304
    5.900000    0.019571    0.009820    0.011988
    6.000000    0.022758    0.011772    0.013435
    6.100000    0.023405    0.011304    0.016278
    6.200000    0.035975    0.015272    0.026293
    6.300000    0.051843    0.022279    0.034699
    6.400000    0.070073    0.029556    0.044614
    6.500000    0.109260    0.046481    0.072028
    6.600000    0.158311    0.065240    0.106485
    6.700000    0.223740    0.086243    0.142881
    6.800000    0.215845    0.120146    0.179532
    6.900000    0.213390    0.155422    0.235279
    7.000000    0.292826    0.213399    0.296484
    7.100000    0.408551    0.301326    0.333371
    7.200000    0.551718    0.382651    0.419321
    7.300000    0.570603    0.407797    0.518894
    7.400000    0.616599    0.461003    0.542089
    7.500000    0.738964    0.476251    0.576191
    7.600000    0.808269    0.508568    0.699995
    7.700000    0.841883    0.607854    0.814543
    7.800000    0.828163    0.689241    0.823075
    7.900000    0.816327    0.690909    0.780529
    8.000000    0.860478    0.660647    0.826158
    8.100000    0.926745    0.710370    0.888146
    8.200000    0.946465    0.791673    0.972457
    8.300000    0.975394    0.884931    1.167994
    8.400000    1.080243    0.962337    1.273715
    8.500000    1.165522    0.962906    1.210079
    8.600000    1.159470    0.973617    1.123118
    8.700000    1.138429    0.938516    0.955483
    8.800000    1.121486    0.910306    0.820681
    8.900000    1.077205    0.926844    0.767768
    9.000000    1.107513    0.983753    0.767784
    9.100000    1.074627    1.070347    0.804512
    9.200000    1.013982    1.158196    0.911971
    9.300000    1.010825    1.243577    1.107357
    9.400000    1.023040    1.373504    1.244437
    9.500000    1.088654    1.487965    1.326622
    9.600000    1.148141    1.571204    1.383694
```

### At 300 K, pattern 2, reversed

The least gap on the mesh is 4.2941 eV. VASP printed these diagonal components:

```
  frequency dependent IMAGINARY DIELECTRIC FUNCTION (independent particle, no local field effects) density-density
     E(ev)      X         Y         Z
    3.500000    0.000000    0.000000    0.000000
    3.600000    0.000000    0.000000    0.000000
    3.700000    0.000000    0.000000    0.000000
    3.800000    0.000000    0.000000    0.000000
    3.900000    0.000000    0.000000    0.000000
    4.000000    0.000000    0.000000    0.000000
    4.100000    0.000000    0.000000    0.000000
    4.200000    0.000001    0.000001    0.000001
    4.300000    0.000048    0.000029    0.000026
    4.400000    0.000373    0.000278    0.000204
    4.500000    0.000786    0.000669    0.000457
    4.600000    0.002112    0.001503    0.001354
    4.700000    0.002783    0.002208    0.002147
    4.800000    0.001459    0.000685    0.000998
    4.900000    0.001264    0.000365    0.000678
    5.000000    0.002436    0.001207    0.001434
    5.100000    0.003065    0.001715    0.002115
    5.200000    0.002785    0.001746    0.002420
    5.300000    0.005824    0.003089    0.003829
    5.400000    0.010449    0.005255    0.007416
    5.500000    0.014211    0.008366    0.010487
    5.600000    0.020862    0.010704    0.015063
    5.700000    0.022980    0.010215    0.016315
    5.800000    0.020627    0.010165    0.015657
    5.900000    0.024213    0.008986    0.015319
    6.000000    0.031498    0.009274    0.017265
    6.100000    0.031956    0.015744    0.028290
    6.200000    0.040517    0.025999    0.053398
    6.300000    0.060126    0.034930    0.084621
    6.400000    0.091832    0.045156    0.110649
    6.500000    0.147475    0.063647    0.128158
    6.600000    0.214094    0.097279    0.161440
    6.700000    0.253790    0.146259    0.193575
    6.800000    0.287458    0.200568    0.245294
    6.900000    0.365536    0.279542    0.324130
    7.000000    0.474554    0.374273    0.379269
    7.100000    0.519959    0.430635    0.445996
    7.200000    0.555983    0.470662    0.468947
    7.300000    0.609151    0.501989    0.532336
    7.400000    0.672787    0.571292    0.621566
    7.500000    0.750472    0.664119    0.665968
    7.600000    0.776331    0.684540    0.736440
    7.700000    0.788475    0.680953    0.768435
    7.800000    0.840632    0.628988    0.796591
    7.900000    0.926301    0.626577    0.870414
    8.000000    0.947142    0.691436    0.938508
    8.100000    0.952193    0.713250    0.991321
    8.200000    0.918928    0.734442    0.998139
    8.300000    0.828566    0.750676    0.946999
    8.400000    0.794395    0.764510    0.919136
    8.500000    0.877028    0.805274    0.941927
    8.600000    0.970171    0.898086    0.884595
    8.700000    0.991859    0.916054    0.746735
    8.800000    0.944806    0.919303    0.670791
    8.900000    0.917882    0.972788    0.701681
    9.000000    0.906417    1.040182    0.784970
    9.100000    0.920439    1.150064    0.862454
    9.200000    0.948860    1.280967    0.950300
    9.300000    0.989071    1.304445    1.062943
    9.400000    1.047174    1.340840    1.195406
    9.500000    1.121672    1.399993    1.358279
    9.600000    1.168776    1.426904    1.497735
```

### The onset and the weight

VASP's data file has the same curves more finely. Averaged over the three directions, over steps of 0.02 eV, and over each pair of arrangements, they are:

```
E (eV), at rest, pattern 1, pattern 2
3.90 0.0000 0.0001 0.0000
3.92 0.0000 0.0001 0.0000
3.94 0.0000 0.0001 0.0000
3.96 0.0000 0.0001 0.0000
3.98 0.0000 0.0001 0.0000
4.00 0.0000 0.0001 0.0000
4.02 0.0000 0.0001 0.0000
4.04 0.0000 0.0001 0.0000
4.06 0.0000 0.0001 0.0000
4.08 0.0000 0.0001 0.0000
4.10 0.0000 0.0001 0.0000
4.12 0.0000 0.0002 0.0000
4.14 0.0000 0.0002 0.0000
4.16 0.0000 0.0003 0.0000
4.18 0.0000 0.0004 0.0000
4.20 0.0000 0.0005 0.0000
4.22 0.0000 0.0006 0.0000
4.24 0.0000 0.0007 0.0000
4.26 0.0000 0.0007 0.0000
4.28 0.0000 0.0007 0.0000
4.30 0.0000 0.0007 0.0000
4.32 0.0000 0.0007 0.0001
4.34 0.0000 0.0007 0.0001
4.36 0.0000 0.0006 0.0002
4.38 0.0000 0.0006 0.0003
4.40 0.0000 0.0005 0.0003
4.42 0.0000 0.0004 0.0004
4.44 0.0000 0.0004 0.0004
4.46 0.0000 0.0004 0.0005
4.48 0.0000 0.0005 0.0006
4.50 0.0000 0.0005 0.0006
4.52 0.0000 0.0007 0.0008
4.54 0.0000 0.0008 0.0010
4.56 0.0000 0.0009 0.0012
4.58 0.0000 0.0010 0.0015
4.60 0.0000 0.0011 0.0018
4.62 0.0000 0.0011 0.0021
4.64 0.0000 0.0011 0.0022
4.66 0.0000 0.0011 0.0022
4.68 0.0000 0.0011 0.0022
4.70 0.0000 0.0010 0.0020
4.72 0.0000 0.0010 0.0018
4.74 0.0000 0.0009 0.0016
4.76 0.0000 0.0009 0.0014
4.78 0.0000 0.0009 0.0012
4.80 0.0000 0.0010 0.0011
4.82 0.0000 0.0010 0.0010
4.84 0.0000 0.0011 0.0009
4.86 0.0000 0.0011 0.0009
4.88 0.0000 0.0012 0.0008
4.90 0.0000 0.0014 0.0008
4.92 0.0000 0.0016 0.0009
4.94 0.0000 0.0018 0.0009
4.96 0.0000 0.0020 0.0010
4.98 0.0000 0.0023 0.0011
5.00 0.0000 0.0025 0.0012
5.02 0.0000 0.0027 0.0014
5.04 0.0000 0.0029 0.0014
5.06 0.0000 0.0031 0.0015
5.08 0.0000 0.0032 0.0016
5.10 0.0000 0.0033 0.0016
5.12 0.0000 0.0032 0.0017
5.14 0.0000 0.0032 0.0019
5.16 0.0000 0.0032 0.0021
5.18 0.0000 0.0032 0.0023
5.20 0.0000 0.0033 0.0026
5.22 0.0000 0.0036 0.0030
5.24 0.0000 0.0040 0.0034
5.26 0.0000 0.0045 0.0038
5.28 0.0000 0.0052 0.0044
5.30 0.0000 0.0060 0.0049
5.32 0.0000 0.0067 0.0055
5.34 0.0000 0.0073 0.0061
5.36 0.0000 0.0079 0.0067
5.38 0.0000 0.0083 0.0074
5.40 0.0000 0.0087 0.0080
5.42 0.0000 0.0090 0.0087
5.44 0.0000 0.0093 0.0095
5.46 0.0000 0.0096 0.0103
5.48 0.0000 0.0100 0.0111
5.50 0.0001 0.0104 0.0119
5.52 0.0002 0.0109 0.0126
5.54 0.0002 0.0114 0.0133
5.56 0.0004 0.0120 0.0138
5.58 0.0005 0.0124 0.0142
5.60 0.0007 0.0129 0.0146
5.62 0.0010 0.0133 0.0147
5.64 0.0014 0.0138 0.0148
5.66 0.0020 0.0142 0.0148
5.68 0.0031 0.0146 0.0148
5.70 0.0048 0.0150 0.0147
5.72 0.0074 0.0152 0.0146
5.74 0.0108 0.0154 0.0144
5.76 0.0149 0.0155 0.0142
5.78 0.0195 0.0156 0.0140
5.80 0.0237 0.0156 0.0139
5.82 0.0269 0.0157 0.0138
5.84 0.0285 0.0158 0.0139
5.86 0.0282 0.0159 0.0141
5.88 0.0261 0.0159 0.0145
5.90 0.0227 0.0157 0.0150
5.92 0.0188 0.0155 0.0155
5.94 0.0151 0.0153 0.0161
5.96 0.0121 0.0151 0.0167
5.98 0.0101 0.0151 0.0172
6.00 0.0091 0.0154 0.0177
6.02 0.0090 0.0159 0.0181
6.04 0.0095 0.0168 0.0187
6.06 0.0102 0.0180 0.0193
6.08 0.0108 0.0193 0.0201
6.10 0.0113 0.0207 0.0212
6.12 0.0113 0.0221 0.0227
6.14 0.0110 0.0235 0.0246
6.16 0.0103 0.0249 0.0270
6.18 0.0096 0.0265 0.0298
6.20 0.0089 0.0282 0.0329
6.22 0.0086 0.0302 0.0361
6.24 0.0087 0.0325 0.0393
6.26 0.0093 0.0350 0.0424
6.28 0.0104 0.0379 0.0453
6.30 0.0119 0.0409 0.0481
6.32 0.0136 0.0440 0.0509
6.34 0.0153 0.0474 0.0539
6.36 0.0171 0.0510 0.0573
6.38 0.0187 0.0550 0.0611
6.40 0.0203 0.0596 0.0654
6.42 0.0218 0.0649 0.0702
6.44 0.0232 0.0710 0.0755
6.46 0.0247 0.0781 0.0814
6.48 0.0264 0.0860 0.0878
6.50 0.0283 0.0945 0.0945
6.52 0.0304 0.1037 0.1017
6.54 0.0328 0.1132 0.1093
6.56 0.0354 0.1228 0.1172
6.58 0.0382 0.1325 0.1254
6.60 0.0411 0.1422 0.1338
6.62 0.0439 0.1518 0.1424
6.64 0.0465 0.1614 0.1509
6.66 0.0487 0.1708 0.1591
6.68 0.0502 0.1801 0.1670
6.70 0.0507 0.1891 0.1744
6.72 0.0503 0.1979 0.1812
6.74 0.0491 0.2065 0.1877
6.76 0.0477 0.2151 0.1941
6.78 0.0465 0.2237 0.2008
6.80 0.0463 0.2325 0.2082
6.82 0.0477 0.2413 0.2165
6.84 0.0512 0.2499 0.2261
6.86 0.0566 0.2581 0.2369
6.88 0.0638 0.2653 0.2490
6.90 0.0720 0.2715 0.2623
6.92 0.0807 0.2769 0.2766
6.94 0.0895 0.2821 0.2917
6.96 0.0986 0.2879 0.3072
6.98 0.1092 0.2950 0.3230
7.00 0.1230 0.3041 0.3384
7.02 0.1423 0.3154 0.3533
7.04 0.1690 0.3287 0.3674
7.06 0.2040 0.3435 0.3807
7.08 0.2470 0.3591 0.3937
7.10 0.2962 0.3750 0.4067
7.12 0.3487 0.3906 0.4199
7.14 0.4010 0.4057 0.4336
7.16 0.4498 0.4204 0.4476
7.18 0.4925 0.4347 0.4615
7.20 0.5275 0.4490 0.4748
7.22 0.5549 0.4632 0.4869
7.24 0.5758 0.4774 0.4976
7.26 0.5918 0.4915 0.5069
7.28 0.6041 0.5051 0.5153
7.30 0.6133 0.5180 0.5235
7.32 0.6189 0.5297 0.5324
7.34 0.6201 0.5402 0.5426
7.36 0.6157 0.5495 0.5543
7.38 0.6050 0.5578 0.5673
7.40 0.5884 0.5653 0.5809
7.42 0.5670 0.5724 0.5946
7.44 0.5427 0.5794 0.6080
7.46 0.5185 0.5865 0.6208
7.48 0.4977 0.5939 0.6332
7.50 0.4833 0.6018 0.6453
7.52 0.4780 0.6102 0.6573
7.54 0.4829 0.6190 0.6691
7.56 0.4973 0.6282 0.6806
7.58 0.5192 0.6378 0.6917
7.60 0.5447 0.6478 0.7023
7.62 0.5697 0.6589 0.7126
7.64 0.5899 0.6714 0.7227
7.66 0.6021 0.6859 0.7326
7.68 0.6050 0.7025 0.7419
7.70 0.5991 0.7209 0.7503
7.72 0.5865 0.7402 0.7571
7.74 0.5707 0.7593 0.7622
7.76 0.5554 0.7766 0.7653
7.78 0.5437 0.7909 0.7669
7.80 0.5377 0.8015 0.7678
7.82 0.5380 0.8082 0.7688
7.84 0.5440 0.8114 0.7707
7.86 0.5551 0.8122 0.7741
7.88 0.5708 0.8117 0.7791
7.90 0.5918 0.8112 0.7852
7.92 0.6193 0.8118 0.7921
7.94 0.6551 0.8140 0.7993
7.96 0.7003 0.8181 0.8064
7.98 0.7547 0.8238 0.8135
8.00 0.8159 0.8309 0.8208
8.02 0.8793 0.8388 0.8285
8.04 0.9394 0.8474 0.8368
8.06 0.9908 0.8565 0.8457
8.08 1.0303 0.8658 0.8548
8.10 1.0576 0.8755 0.8636
8.12 1.0760 0.8854 0.8716
8.14 1.0905 0.8950 0.8785
8.16 1.1066 0.9040 0.8842
8.18 1.1289 0.9117 0.8891
8.20 1.1594 0.9176 0.8937
8.22 1.1981 0.9213 0.8986
8.24 1.2434 0.9230 0.9041
8.26 1.2918 0.9230 0.9106
8.28 1.3390 0.9219 0.9179
8.30 1.3800 0.9207 0.9258
8.32 1.4101 0.9200 0.9340
8.34 1.4252 0.9206 0.9423
8.36 1.4232 0.9227 0.9505
8.38 1.4043 0.9263 0.9583
8.40 1.3706 0.9312 0.9657
8.42 1.3257 0.9368 0.9724
8.44 1.2738 0.9428 0.9785
8.46 1.2189 0.9486 0.9840
8.48 1.1639 0.9535 0.9891
8.50 1.1114 0.9573 0.9938
8.52 1.0627 0.9593 0.9980
8.54 1.0190 0.9592 1.0016
8.56 0.9804 0.9569 1.0038
8.58 0.9467 0.9529 1.0039
8.60 0.9172 0.9476 1.0013
8.62 0.8908 0.9421 0.9955
8.64 0.8665 0.9373 0.9865
8.66 0.8439 0.9339 0.9749
8.68 0.8236 0.9324 0.9616
8.70 0.8065 0.9326 0.9479
8.72 0.7937 0.9345 0.9347
8.74 0.7858 0.9376 0.9228
8.76 0.7826 0.9415 0.9127
8.78 0.7827 0.9460 0.9045
8.80 0.7849 0.9509 0.8980
8.82 0.7875 0.9560 0.8933
8.84 0.7897 0.9611 0.8903
8.86 0.7914 0.9662 0.8894
8.88 0.7927 0.9713 0.8906
8.90 0.7942 0.9765 0.8942
8.92 0.7964 0.9819 0.8997
8.94 0.7994 0.9879 0.9068
8.96 0.8033 0.9946 0.9148
8.98 0.8077 1.0019 0.9232
9.00 0.8124 1.0093 0.9318
9.02 0.8174 1.0165 0.9405
9.04 0.8230 1.0230 0.9495
9.06 0.8298 1.0283 0.9592
9.08 0.8383 1.0325 0.9694
9.10 0.8490 1.0358 0.9804
9.12 0.8618 1.0388 0.9921
9.14 0.8763 1.0420 1.0043
9.16 0.8917 1.0459 1.0170
9.18 0.9076 1.0510 1.0303
9.20 0.9239 1.0574 1.0441
9.22 0.9412 1.0651 1.0584
9.24 0.9605 1.0739 1.0732
9.26 0.9828 1.0835 1.0885
9.28 1.0091 1.0939 1.1040
9.30 1.0400 1.1046 1.1197
9.32 1.0755 1.1159 1.1357
9.34 1.1148 1.1278 1.1521
9.36 1.1565 1.1405 1.1688
9.38 1.1981 1.1544 1.1862
9.40 1.2369 1.1695 1.2041
9.42 1.2699 1.1858 1.2226
9.44 1.2948 1.2031 1.2414
9.46 1.3108 1.2210 1.2604
9.48 1.3185 1.2391 1.2791
9.50 1.3198 1.2571 1.2971
9.52 1.3169 1.2748 1.3141
9.54 1.3117 1.2920 1.3297
9.56 1.3050 1.3088 1.3436
9.58 1.2967 1.3254 1.3556
```

Each is summed from zero, a row standing for 0.01 eV on either side, and the table gives the photon energy by which the area reaches each value. Areas are used since the mesh leaves spikes in the curve itself.

| Area under ε₂ from zero (eV) | Reached at rest by (eV) | At 300 K, pattern 1 (eV) | At 300 K, pattern 2 (eV) | Shift (meV) |
| --- | --- | --- | --- | --- |
| 0.01 | 6.386 | 5.948 | 5.978 | −423 ± 15 |
| 0.03 | 6.882 | 6.491 | 6.472 | −400 ± 9 |
| 0.1 | 7.196 | 6.879 | 6.894 | −309 ± 8 |
| 0.3 | 7.553 | 7.378 | 7.368 | −180 ± 5 |
| 1 | 8.373 | 8.292 | 8.282 | −86 ± 5 |

The area in each window, in eV, shows how the motion changes the absorption there.

| Window (eV) | At rest | At 300 K |
| --- | --- | --- |
| 4.0 to 4.5 | 0.0000 | 0.0001 ± 0.0001 |
| 4.5 to 5.0 | 0.0000 | 0.0006 ± 0.0001 |
| 5.0 to 5.5 | 0.0000 | 0.0026 ± 0.0002 |
| 5.5 to 6.0 | 0.0057 | 0.0073 ± 0.0001 |
| 6.0 to 6.5 | 0.0070 | 0.0211 ± 0.0010 |
| 6.5 to 7.0 | 0.0281 | 0.1013 ± 0.0021 |
| 7.0 to 7.5 | 0.2339 | 0.2420 ± 0.0059 |
| 7.5 to 8.0 | 0.2892 | 0.3719 ± 0.0021 |
| 8.0 to 8.5 | 0.5978 | 0.4549 ± 0.0008 |
| 8.5 to 9.0 | 0.4242 | 0.4746 ± 0.0043 |
| 9.0 to 9.5 | 0.5119 | 0.5478 ± 0.0019 |

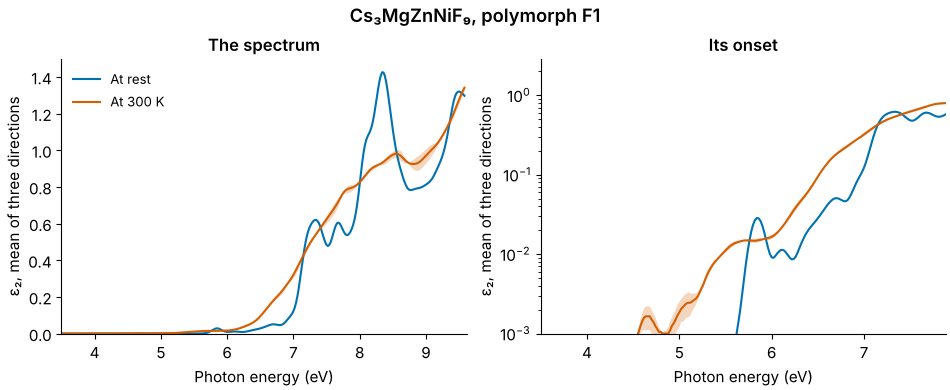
The imaginary part of the permittivity in a supercell of 90 atoms, at rest and displaced as at 300 K, on a linear and a logarithmic scale. The shading spans the two pairs of arrangements. Both curves have the same Gaussian smearing of 0.1 eV.

### Limits

The mesh's least gap at rest is 5.61 eV, against 5.55 eV at the wave vectors where the gap's shift is followed. A mesh this coarse can leave false peaks in either curve, and no finer one was tried.

The smallest areas can follow the smearing's tail and each arrangement's outermost levels, whose least gaps on the mesh are 3.86, 4.12, 4.22 and 4.29 eV. Those depend on the supercell's size, so these shifts aren't the gap's.

Electrons and holes don't interact, the gap is that of r²SCAN+rVV10+U, and spin–orbit coupling, thermal expansion and polar waves longer than the supercell are left out.

The bars are half the difference between two pairs of arrangements, and at least one in the last digit. They cover sampling alone, and two pairs can agree by chance.

The displacements are those of PET-MAD's harmonic phonons, and DFT's restoring work on them is 1.18 times the harmonic one.

### Wall time and hardware

VASP, r²SCAN+rVV10+U with spin, self-consistent density and optical spectrum of a supercell of 90 atoms: a median of 107 min of wall time each (94 to 192 over 5 runs, to the nearest minute), on 60 virtual x86-64 CPUs of shared hosts, with one rank on each or on every other one
